# Powder patterns and thermal motion: Se4Si3Cl4, polymorph S1

DFT here is VASP in r²SCAN+rVV10.

The nominal charges in Se4Si3Cl4 are Se +4, Si -4 and Cl -1.

The phonons here are calculated in the learned interatomic potential that was used for the structure search.

A powder pattern is how a laboratory would recognise the phase. The lines' places follow from the cell by Bragg's law, λ = 2d sin θ, and their strengths from the structure factor F = Σ f·exp(−2π² g·U·g)·exp(2πi g·r), summed over the atoms. Here g is the reciprocal vector of length 1/d, r an atom's place, U its tensor of mean square displacements, and f its scattering strength. For X-rays f starts at the atomic number and falls with sin θ/λ, and for neutrons it's a fixed length, which doesn't grow with the atomic number. Both come from standard tables for neutral, natural atoms. The wavelength is set to λ = 1.5406 Å (copper Kα₁) throughout.

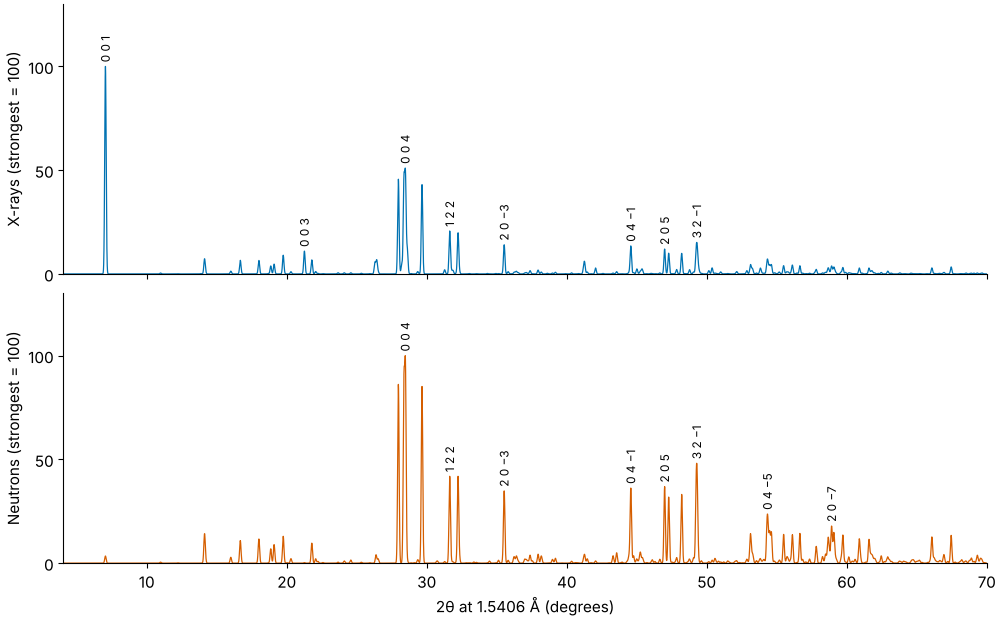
The calculated powder pattern of S1, for X-rays (top) and neutrons (bottom). Lines are given a full width of 0.12°, and some strong peaks are labelled, in the conventional cell of S1, by the reflection that adds the most at their top.

## Polymorph S1

DFT's static cell, in P1, has a = 6.202, b = 8.003 and c = 12.420 Å, with α = 98.3°, β = 91.3° and γ = 90.0°. The thermal strain comes from the learned potential's phonons in twelve strained cells. To first order it is the elastic compliance times Σ E·γ/V, where E is a mode's energy with its zero-point part, γ its Grüneisen tensor and V the volume. At 300 K that gives 0.55%, 1.55% and 1.85% along a, b and c. The cell then has a = 6.236, b = 8.127 and c = 12.649 Å, with α = 97.9°, β = 91.2° and γ = 90.0°, which is 4.1% larger in volume. The fractional coordinates are left as DFT's.

### Thermal motion

An atom of mass m has U = Σ E·e·e*/(m·ω²), averaged over the mesh's wave vectors and summed over the branches, where E is a mode's energy with its zero-point part and e the atom's part of its eigenvector. These come from the learned potential's harmonic phonons, on a mesh of 12×10×6. A finite mesh misses a little of the longest waves' motion. At 300 K the distinct sites have the following, in Å², with B = 8π²U for the mean.

| Element and Wyckoff letter | x | y | z | Least U | Middle | Greatest | Mean U | B |
| --- | --- | --- | --- | --- | --- | --- | --- | --- |
| Si a | 0.6854 | 0.5293 | 0.4392 | 0.0123 | 0.0168 | 0.0220 | 0.0170 | 1.34 |
| Si a | 0.1849 | 0.7585 | 0.4397 | 0.0120 | 0.0172 | 0.0235 | 0.0175 | 1.38 |
| Si a | 0.4411 | 0.6489 | 0.9439 | 0.0272 | 0.0349 | 0.0411 | 0.0344 | 2.72 |
| Si a | 0.0986 | 0.1709 | 0.0693 | 0.0272 | 0.0349 | 0.0411 | 0.0344 | 2.72 |
| Si a | 0.8599 | 0.2887 | 0.5738 | 0.0123 | 0.0167 | 0.0221 | 0.0170 | 1.34 |
| Si a | 0.3605 | 0.0592 | 0.5735 | 0.0120 | 0.0171 | 0.0235 | 0.0175 | 1.38 |
| Cl a | 0.0757 | 0.1327 | 0.9049 | 0.0275 | 0.0708 | 0.0813 | 0.0599 | 4.73 |
| Cl a | 0.5870 | 0.8416 | 0.8844 | 0.0349 | 0.0500 | 0.0702 | 0.0517 | 4.08 |
| Cl a | 0.9535 | 0.3915 | 0.1258 | 0.0403 | 0.0464 | 0.0632 | 0.0500 | 3.94 |
| Cl a | 0.1266 | 0.6388 | 0.8964 | 0.0348 | 0.0599 | 0.0711 | 0.0552 | 4.36 |
| Cl a | 0.5859 | 0.4282 | 0.8873 | 0.0403 | 0.0464 | 0.0632 | 0.0499 | 3.94 |
| Cl a | 0.4130 | 0.1812 | 0.1169 | 0.0348 | 0.0599 | 0.0710 | 0.0552 | 4.36 |
| Cl a | 0.9529 | 0.9782 | 0.1288 | 0.0349 | 0.0500 | 0.0702 | 0.0517 | 4.08 |
| Cl a | 0.4642 | 0.6869 | 0.1083 | 0.0275 | 0.0708 | 0.0814 | 0.0599 | 4.73 |
| Se a | 0.8168 | 0.2630 | 0.3894 | 0.0170 | 0.0208 | 0.0251 | 0.0210 | 1.66 |
| Se a | 0.3214 | 0.9998 | 0.3887 | 0.0162 | 0.0208 | 0.0273 | 0.0214 | 1.69 |
| Se a | 0.7287 | 0.5550 | 0.6236 | 0.0170 | 0.0208 | 0.0251 | 0.0210 | 1.66 |
| Se a | 0.2241 | 0.8178 | 0.6244 | 0.0162 | 0.0208 | 0.0273 | 0.0214 | 1.69 |
| Se a | 0.7028 | 0.0753 | 0.6470 | 0.0122 | 0.0172 | 0.0330 | 0.0208 | 1.64 |
| Se a | 0.2037 | 0.3062 | 0.6447 | 0.0122 | 0.0189 | 0.0316 | 0.0209 | 1.65 |
| Se a | 0.3416 | 0.5115 | 0.3683 | 0.0122 | 0.0189 | 0.0316 | 0.0209 | 1.65 |
| Se a | 0.8425 | 0.7428 | 0.3662 | 0.0122 | 0.0173 | 0.0330 | 0.0208 | 1.64 |

| T (K) | Mean U of Si | Mean U of Cl | Mean U of Se |
| --- | --- | --- | --- |
| 0 | 0.0030 | 0.0059 | 0.0024 |
| 100 | 0.0085 | 0.0190 | 0.0074 |
| 200 | 0.0157 | 0.0364 | 0.0142 |
| 300 | 0.0230 | 0.0542 | 0.0210 |
| 400 | 0.0304 | 0.0720 | 0.0279 |
| 600 | 0.0453 | 0.1078 | 0.0418 |
| 900 | 0.0678 | 0.1616 | 0.0627 |

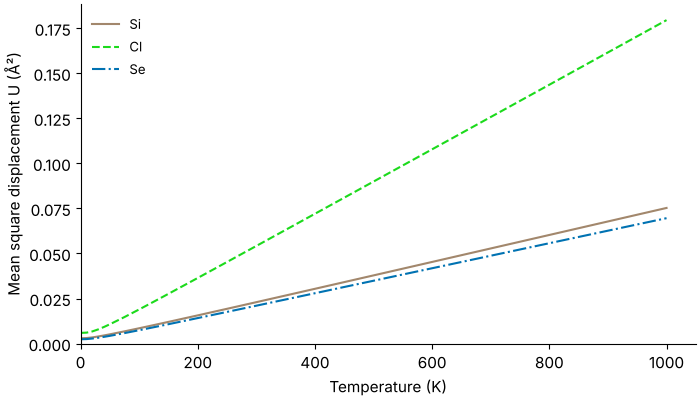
The harmonic mean square displacement along one direction in S1, averaged over directions and over each element's atoms. What remains at 0 K is zero-point motion.

### The strongest X-ray line, worked through

For 0 0 1, d = 12.5264 Å, so 2θ = 7.05° and sin θ/λ = 0.0399 per Å. Each element's sum is over its atoms in the calculated cell of 22, and holds their phases and thermal factors.

| Element | f (electrons) | Sum, real part | Imaginary part |
| --- | --- | --- | --- |
| Si | 13.63 | −1.798 | −0.073 |
| Cl | 16.68 | 6.008 | 0.249 |
| Se | 33.53 | −5.500 | −0.226 |

Adding f times each sum gives |F| = 108.8 electrons. The line's strength is |F|² times the number of equivalent reflections, 2, times the Lorentz and polarisation factor (1 + cos²2θ)/(sin²θ·cos θ) = 525.9. Neutrons have the same form without the factor 1 + cos²2θ.

### Lines

From 2θ = 3.1° to 70°, 158 distinct reflections reach 1% of the strongest for X-rays or for neutrons. These are the 150 strongest. Reflections that overlap are listed apart.

| h k l | d (Å) | 2θ (°) | Equivalents | X-ray F (electrons) | X-ray strength (strongest = 100) | Neutron F (fm) | Neutron strength (strongest = 100) |
| --- | --- | --- | --- | --- | --- | --- | --- |
| 0 0 1 | 12.5264 | 7.05 | 2 | 108.8 | 100.0 | 6.3 | 3.9 |
| 0 0 2 | 6.2632 | 14.13 | 2 | 58.4 | 7.1 | 24.9 | 15.4 |
| 1 0 0 | 6.2341 | 14.20 | 2 | 16.2 | 0.5 | 6.7 | 1.1 |
| 1 0 1 | 5.5331 | 16.01 | 2 | 28.8 | 1.3 | 12.8 | 3.2 |
| 0 1 −2 | 5.3093 | 16.68 | 2 | 66.6 | 6.6 | 26.1 | 12.2 |
| 1 1 0 | 4.9209 | 18.01 | 2 | 71.5 | 6.5 | 28.9 | 12.9 |
| 1 −1 1 | 4.7017 | 18.86 | 2 | 57.9 | 3.9 | 23.5 | 7.8 |
| 0 1 2 | 4.6437 | 19.10 | 2 | 65.1 | 4.7 | 27.0 | 10.0 |
| −1 1 1 | 4.4917 | 19.75 | 2 | 92.8 | 9.0 | 33.6 | 14.5 |
| 1 0 2 | 4.3709 | 20.30 | 2 | 33.2 | 1.1 | 14.1 | 2.4 |
| 0 0 3 | 4.1755 | 21.26 | 2 | 110.7 | 11.0 | 5.2 | 0.3 |
| 1 1 −2 | 4.0751 | 21.79 | 2 | 89.1 | 6.8 | 31.9 | 10.8 |
| 0 2 0 | 4.0249 | 22.07 | 2 | 37.4 | 1.2 | 15.1 | 2.3 |
| 0 2 −2 | 3.6197 | 24.57 | 2 | 29.3 | 0.6 | 14.2 | 1.7 |
| 1 −2 0 | 3.3866 | 26.29 | 2 | 94.6 | 5.1 | 1.5 | 0.0 |
| 1 2 0 | 3.3762 | 26.38 | 2 | 52.2 | 1.6 | 24.7 | 4.5 |
| 1 2 −1 | 3.3693 | 26.43 | 2 | 99.4 | 5.6 | 1.6 | 0.0 |
| 1 −2 1 | 3.3581 | 26.52 | 2 | 32.8 | 0.6 | 16.1 | 1.9 |
| −1 2 1 | 3.1870 | 27.97 | 2 | 300.5 | 45.6 | 121.0 | 96.1 |
| 1 2 1 | 3.1605 | 28.21 | 2 | 94.4 | 4.4 | 3.5 | 0.1 |
| 1 2 −2 | 3.1435 | 28.37 | 2 | 296.2 | 43.0 | 119.9 | 91.9 |
| 0 0 4 | 3.1316 | 28.48 | 2 | 305.0 | 45.2 | 125.5 | 100.0 |
| 1 −2 2 | 3.1173 | 28.61 | 2 | 96.4 | 4.5 | 1.5 | 0.0 |
| 2 0 0 | 3.1171 | 28.61 | 2 | 117.1 | 6.6 | 9.4 | 0.6 |
| 2 0 −1 | 3.0405 | 29.35 | 2 | 48.2 | 1.1 | 16.0 | 1.5 |
| 2 0 1 | 3.0094 | 29.66 | 2 | 310.8 | 43.0 | 127.4 | 95.4 |
| −1 2 2 | 2.8576 | 31.28 | 2 | 69.7 | 1.9 | 12.4 | 0.8 |
| 1 2 2 | 2.8257 | 31.64 | 2 | 230.6 | 20.6 | 94.8 | 46.8 |
| 2 0 −2 | 2.8153 | 31.76 | 2 | 61.9 | 1.5 | 13.1 | 0.9 |
| 1 2 −3 | 2.8055 | 31.87 | 2 | 65.6 | 1.6 | 11.3 | 0.7 |
| 1 −2 3 | 2.7748 | 32.24 | 2 | 229.9 | 19.7 | 96.0 | 46.3 |
| 2 0 2 | 2.7665 | 32.33 | 2 | 49.7 | 0.9 | 22.4 | 2.5 |
| 0 3 −2 | 2.5991 | 34.48 | 2 | 13.2 | 0.1 | 15.8 | 1.1 |
| 0 3 1 | 2.5529 | 35.12 | 2 | 25.8 | 0.2 | 19.1 | 1.6 |
| 1 1 4 | 2.5285 | 35.47 | 2 | 46.7 | 0.7 | 24.4 | 2.5 |
| 2 0 −3 | 2.5244 | 35.53 | 2 | 213.5 | 13.7 | 94.7 | 37.7 |
| 0 0 5 | 2.5053 | 35.81 | 2 | 56.3 | 0.9 | 18.9 | 1.5 |
| 1 2 3 | 2.4760 | 36.25 | 2 | 45.9 | 0.6 | 22.6 | 2.1 |
| 1 −3 0 | 2.4677 | 36.38 | 2 | 28.5 | 0.2 | 17.8 | 1.3 |
| 2 1 −3 | 2.4660 | 36.40 | 2 | 57.6 | 0.9 | 24.0 | 2.3 |
| 1 −2 4 | 2.4282 | 36.99 | 2 | 39.3 | 0.4 | 23.0 | 2.1 |
| 2 −1 3 | 2.4209 | 37.11 | 2 | 49.2 | 0.7 | 21.7 | 1.8 |
| 0 3 −3 | 2.4132 | 37.23 | 2 | 22.3 | 0.1 | 17.0 | 1.1 |
| 1 3 −2 | 2.4039 | 37.38 | 2 | 77.2 | 1.6 | 33.5 | 4.3 |
| 1 −3 2 | 2.3940 | 37.54 | 2 | 16.1 | 0.1 | 18.2 | 1.3 |
| −1 3 1 | 2.3689 | 37.95 | 2 | 83.7 | 1.8 | 35.6 | 4.7 |
| 1 3 1 | 2.3562 | 38.17 | 2 | 20.0 | 0.1 | 19.0 | 1.3 |
| −2 1 3 | 2.3554 | 38.18 | 2 | 56.7 | 0.8 | 24.1 | 2.1 |
| 2 1 3 | 2.3093 | 38.97 | 2 | 41.8 | 0.4 | 21.0 | 1.6 |
| 1 −1 5 | 2.2970 | 39.19 | 2 | 57.9 | 0.8 | 27.3 | 2.6 |
| −1 2 4 | 2.1889 | 41.21 | 2 | 113.9 | 2.8 | 22.1 | 1.6 |
| 2 0 4 | 2.1854 | 41.28 | 2 | 146.9 | 4.7 | 35.2 | 4.0 |
| −1 1 5 | 2.1761 | 41.46 | 2 | 66.2 | 0.9 | 27.2 | 2.4 |
| 1 2 −5 | 2.1467 | 42.06 | 2 | 114.9 | 2.7 | 19.5 | 1.2 |
| 0 0 6 | 2.0877 | 43.30 | 2 | 47.3 | 0.4 | 36.9 | 4.0 |
| 1 3 −4 | 2.0759 | 43.56 | 2 | 74.8 | 1.1 | 43.6 | 5.5 |
| 2 −3 0 | 2.0370 | 44.44 | 2 | 59.3 | 0.6 | 34.6 | 3.4 |
| 0 4 −1 | 2.0312 | 44.57 | 2 | 271.4 | 13.4 | 119.6 | 40.0 |
| −1 3 3 | 2.0227 | 44.77 | 2 | 60.3 | 0.7 | 37.8 | 4.0 |
| 3 −1 0 | 2.0137 | 44.98 | 2 | 47.5 | 0.4 | 24.0 | 1.6 |
| 0 4 0 | 2.0125 | 45.01 | 2 | 108.2 | 2.1 | 14.9 | 0.6 |
| 3 1 −1 | 2.0025 | 45.25 | 2 | 56.5 | 0.6 | 27.0 | 2.0 |
| 2 3 −2 | 2.0019 | 45.26 | 2 | 61.7 | 0.7 | 36.8 | 3.7 |
| 0 4 −2 | 1.9976 | 45.36 | 2 | 97.3 | 1.7 | 14.4 | 0.6 |
| 1 1 −6 | 1.9960 | 45.40 | 2 | 71.7 | 0.9 | 30.0 | 2.4 |
| 0 4 1 | 1.9456 | 46.65 | 2 | 48.5 | 0.4 | 27.6 | 2.0 |
| 2 0 5 | 1.9322 | 46.99 | 2 | 271.5 | 11.9 | 126.2 | 40.7 |
| −1 2 5 | 1.9211 | 47.28 | 2 | 250.1 | 10.0 | 118.4 | 35.4 |
| 1 2 5 | 1.8997 | 47.84 | 2 | 117.1 | 2.1 | 30.4 | 2.3 |
| −2 3 2 | 1.8878 | 48.16 | 2 | 52.2 | 0.4 | 25.3 | 1.6 |
| 1 2 −6 | 1.8861 | 48.21 | 2 | 249.6 | 9.5 | 120.1 | 35.3 |
| 1 −2 6 | 1.8657 | 48.77 | 2 | 117.0 | 2.0 | 27.3 | 1.8 |
| 1 1 6 | 1.8555 | 49.06 | 2 | 79.3 | 0.9 | 34.5 | 2.8 |
| 3 −2 0 | 1.8490 | 49.24 | 2 | 260.7 | 9.9 | 122.8 | 35.6 |
| 3 2 −1 | 1.8463 | 49.32 | 2 | 261.3 | 9.9 | 122.6 | 35.4 |
| 0 4 2 | 1.8436 | 49.39 | 2 | 95.1 | 1.3 | 20.3 | 1.0 |
| −1 3 4 | 1.8360 | 49.61 | 2 | 43.9 | 0.3 | 22.0 | 1.1 |
| −3 2 1 | 1.8178 | 50.14 | 2 | 107.2 | 1.6 | 18.1 | 0.8 |
| 0 4 −4 | 1.8099 | 50.38 | 2 | 101.3 | 1.4 | 18.5 | 0.8 |
| 3 2 −2 | 1.8097 | 50.38 | 2 | 104.4 | 1.5 | 19.3 | 0.8 |
| 3 2 1 | 1.8030 | 50.58 | 2 | 40.2 | 0.2 | 30.6 | 2.1 |
| 3 2 2 | 1.7307 | 52.86 | 2 | 111.9 | 1.5 | 27.7 | 1.6 |
| 0 4 3 | 1.7227 | 53.12 | 2 | 188.5 | 4.3 | 85.6 | 15.3 |
| 1 −1 7 | 1.7197 | 53.22 | 2 | 74.1 | 0.7 | 31.9 | 2.1 |
| 3 −2 3 | 1.7187 | 53.26 | 2 | 112.5 | 1.5 | 25.1 | 1.3 |
| 0 3 5 | 1.7173 | 53.30 | 2 | 55.7 | 0.4 | 34.2 | 2.4 |
| 1 3 −6 | 1.7099 | 53.55 | 2 | 61.5 | 0.5 | 25.3 | 1.3 |
| 3 −1 4 | 1.7040 | 53.75 | 2 | 38.0 | 0.2 | 23.4 | 1.1 |
| 2 4 −1 | 1.7019 | 53.82 | 2 | 99.7 | 1.2 | 22.2 | 1.0 |
| 2 −4 1 | 1.7016 | 53.83 | 2 | 107.5 | 1.4 | 21.8 | 1.0 |
| 1 −3 6 | 1.6952 | 54.05 | 2 | 42.2 | 0.2 | 26.3 | 1.4 |
| 2 4 0 | 1.6881 | 54.30 | 2 | 201.0 | 4.7 | 91.4 | 16.8 |
| 0 4 −5 | 1.6861 | 54.37 | 2 | 193.5 | 4.3 | 90.5 | 16.4 |
| 1 2 6 | 1.6826 | 54.49 | 2 | 183.6 | 3.9 | 87.6 | 15.3 |
| 2 −4 2 | 1.6791 | 54.61 | 2 | 193.7 | 4.3 | 89.2 | 15.8 |
| −1 3 5 | 1.6629 | 55.19 | 2 | 68.5 | 0.5 | 28.8 | 1.6 |
| 1 −2 7 | 1.6547 | 55.49 | 2 | 180.5 | 3.6 | 88.4 | 15.2 |
| 1 3 5 | 1.6484 | 55.72 | 2 | 52.1 | 0.3 | 29.6 | 1.7 |
| 3 3 −1 | 1.6480 | 55.73 | 2 | 45.7 | 0.2 | 25.9 | 1.3 |
| 3 −3 0 | 1.6456 | 55.82 | 2 | 55.7 | 0.3 | 30.3 | 1.8 |
| −2 3 4 | 1.6414 | 55.98 | 2 | 44.8 | 0.2 | 27.8 | 1.5 |
| 3 2 3 | 1.6377 | 56.12 | 2 | 191.6 | 4.0 | 89.6 | 15.3 |
| 3 −2 4 | 1.6235 | 56.65 | 2 | 193.4 | 4.0 | 92.4 | 16.0 |
| 3 −3 2 | 1.6185 | 56.84 | 2 | 54.7 | 0.3 | 31.6 | 1.9 |
| 3 3 1 | 1.6056 | 57.34 | 2 | 58.5 | 0.4 | 34.7 | 2.2 |
| −2 4 2 | 1.5935 | 57.82 | 2 | 134.4 | 1.8 | 61.9 | 7.0 |
| 0 3 −7 | 1.5932 | 57.83 | 2 | 58.4 | 0.3 | 34.2 | 2.1 |
| 3 3 −3 | 1.5822 | 58.27 | 2 | 70.0 | 0.5 | 42.8 | 3.3 |
| 0 5 −3 | 1.5766 | 58.49 | 2 | 78.0 | 0.6 | 49.3 | 4.4 |
| 2 1 −7 | 1.5733 | 58.63 | 2 | 104.0 | 1.1 | 48.5 | 4.2 |
| 1 5 −1 | 1.5725 | 58.66 | 2 | 73.6 | 0.5 | 46.3 | 3.8 |
| 2 4 −4 | 1.5717 | 58.69 | 2 | 136.1 | 1.8 | 63.5 | 7.2 |
| 0 5 1 | 1.5698 | 58.77 | 2 | 74.4 | 0.5 | 47.5 | 4.0 |
| 2 0 −7 | 1.5668 | 58.90 | 2 | 151.2 | 2.2 | 80.1 | 11.3 |
| −3 3 2 | 1.5661 | 58.93 | 2 | 62.0 | 0.4 | 38.9 | 2.7 |
| 0 0 8 | 1.5658 | 58.94 | 2 | 124.7 | 1.5 | 63.9 | 7.2 |
| −3 2 4 | 1.5626 | 59.07 | 2 | 176.9 | 3.0 | 90.3 | 14.3 |
| 1 −5 2 | 1.5613 | 59.12 | 2 | 63.2 | 0.4 | 40.1 | 2.8 |
| 1 −5 0 | 1.5601 | 59.18 | 2 | 53.0 | 0.3 | 29.1 | 1.5 |
| 2 3 −6 | 1.5499 | 59.60 | 2 | 64.9 | 0.4 | 37.9 | 2.5 |
| 3 2 −5 | 1.5471 | 59.72 | 2 | 180.2 | 3.0 | 92.7 | 14.9 |
| 2 0 7 | 1.5375 | 60.14 | 2 | 25.5 | 0.1 | 32.7 | 1.8 |
| 1 −3 7 | 1.5372 | 60.15 | 2 | 72.6 | 0.5 | 29.9 | 1.5 |
| 3 1 5 | 1.5272 | 60.58 | 2 | 42.1 | 0.2 | 29.0 | 1.4 |
| 4 0 −2 | 1.5202 | 60.89 | 2 | 166.1 | 2.5 | 84.2 | 11.9 |
| −1 2 7 | 1.5185 | 60.97 | 2 | 35.0 | 0.1 | 31.5 | 1.7 |
| −2 1 7 | 1.5048 | 61.58 | 2 | 101.7 | 0.9 | 49.1 | 4.0 |
| 4 0 2 | 1.5047 | 61.58 | 2 | 146.0 | 1.9 | 69.9 | 8.1 |
| 4 1 −2 | 1.5021 | 61.70 | 2 | 89.3 | 0.7 | 47.6 | 3.7 |
| 2 4 3 | 1.5002 | 61.79 | 2 | 120.6 | 1.3 | 41.8 | 2.9 |
| 3 −3 4 | 1.4986 | 61.86 | 2 | 43.3 | 0.2 | 29.2 | 1.4 |
| 1 3 6 | 1.4959 | 61.99 | 2 | 75.1 | 0.5 | 31.2 | 1.6 |
| −4 1 2 | 1.4857 | 62.46 | 2 | 91.7 | 0.7 | 49.2 | 3.9 |
| 3 3 3 | 1.4767 | 62.89 | 2 | 36.7 | 0.1 | 26.6 | 1.1 |
| 2 −4 5 | 1.4757 | 62.93 | 2 | 123.5 | 1.3 | 39.0 | 2.4 |
| 0 4 5 | 1.4732 | 63.05 | 2 | 39.7 | 0.1 | 32.1 | 1.6 |
| 3 2 5 | 1.4299 | 65.19 | 2 | 21.8 | 0.0 | 28.5 | 1.2 |
| 1 5 −5 | 1.4134 | 66.05 | 2 | 40.4 | 0.1 | 28.3 | 1.2 |
| 2 4 4 | 1.4129 | 66.08 | 2 | 192.5 | 2.8 | 92.3 | 12.7 |
| 1 3 −8 | 1.4100 | 66.23 | 2 | 53.1 | 0.2 | 38.6 | 2.2 |
| 0 3 7 | 1.4025 | 66.63 | 2 | 53.7 | 0.2 | 27.5 | 1.1 |
| 1 5 3 | 1.3974 | 66.91 | 2 | 55.7 | 0.2 | 37.9 | 2.1 |
| −2 3 6 | 1.3965 | 66.95 | 2 | 85.4 | 0.5 | 44.3 | 2.9 |
| 2 −4 6 | 1.3874 | 67.45 | 2 | 190.4 | 2.6 | 94.6 | 13.0 |
| 2 0 8 | 1.3871 | 67.47 | 2 | 105.4 | 0.8 | 37.9 | 2.1 |
| −1 3 7 | 1.3739 | 68.21 | 2 | 40.1 | 0.1 | 33.0 | 1.6 |
| 2 −5 4 | 1.3617 | 68.90 | 2 | 67.3 | 0.3 | 43.3 | 2.6 |
| 2 5 2 | 1.3545 | 69.32 | 2 | 61.5 | 0.3 | 40.3 | 2.3 |
| 0 6 −1 | 1.3538 | 69.36 | 2 | 42.0 | 0.1 | 31.5 | 1.4 |
| 4 3 −1 | 1.3507 | 69.54 | 2 | 52.4 | 0.2 | 37.2 | 1.9 |

## Limits

As a test, six supercells were drawn from the harmonic phonons' own distribution of displacements, with zero-point motion. This is the rms force that the harmonic constants miss in them, as a share of the whole, at the first of 100, 300 and 600 K where it passes 40%. The test's supercell is smaller than the phonons', and has harmonic constants of its own. A large share need not shift an element's mean frequency much.

| T (K) | All atoms of S1 | Si | Cl | Se |
| --- | --- | --- | --- | --- |
| 300 | 29% | 22% | 44% | 20% |
| 600 | 42% | 31% | 61% | 28% |

Texture, absorption, anomalous scattering and diffuse scattering are left out. In S1 42% of the rms force at 600 K isn't harmonic, so its values at that temperature and above are rough. For Cl in S1 44% of the rms force isn't harmonic at 300 K, so that element's motion is rough from there. No separate long-range electric term is added to the phonons, so the splitting of longitudinal from transverse optical modes is missing at Γ and rough near it.
